# The melt: density, structure, diffusion, conductivity and viscosity: RbCu2BO3, polymorph S3

The nominal charges in RbCu2BO3 are Rb +1, Cu +1, B +3 and O -2.

Classical molecular dynamics of the melt in a learned interatomic potential, with diffusion from mean squared displacements and viscosity from the Green–Kubo relation. A melt has no memory of a polymorph, so this holds for the composition. The box holds 224 atoms for 82 ps, so the melt cannot part into two liquids or lose a gas as a real one might, and diffusion in so small a box is somewhat too slow. The nuclei are classical, and the potential has no explicit electrons.

A box of 224 atoms was melted at 1800 K and drawn out into a cube. Copies were run at 1.05, 1.2 and 1.35 times 1260 K, from which a slab of polymorph S3 showed signs of melting beside its melt in the runs on the crystal. The melting point may lie well below that. Each settled for 12 ps and was measured for 20 ps at zero pressure, and then ran for 50 ps at its mean volume with a weak thermostat. The time step was 2 fs.

A run is left out if it swelled to over 2.5 times the volume of the crystal at rest, as when something boils off, or if its volume drifted steadily by over 6% from the first three tenths of the measured stretch to the last three. So is any run hotter than one that swelled.

| T (K) | Volume over the crystal's | Drift (%) | Kept |
| --- | --- | --- | --- |
| 1320 | 1.10 ± 0.01 | -2.5 | yes |
| 1510 | 1.15 ± 0.02 | -1.4 | yes |
| 1700 | 1.17 ± 0.03 | -0.2 | yes |

## Density and heat capacity

The enthalpy is measured from the crystal at rest, whose volume is 17.53 Å³ per atom. Errors are from five blocks, and are doubled, since a melt's blocks are correlated. The density is 1.66054 × 38.767/V, where 38.767 is the mean atomic mass.

| T set (K) | T found (K) | Enthalpy (meV/atom) | V (Å³/atom) | Density (g/cm³) |
| --- | --- | --- | --- | --- |
| 1320 | 1305 | 448.0 ± 9.2 | 19.24 ± 0.23 | 3.345 ± 0.040 |
| 1510 | 1509 | 526.0 ± 6.9 | 20.24 ± 0.40 | 3.181 ± 0.063 |
| 1700 | 1699 | 590.3 ± 17.5 | 20.44 ± 0.49 | 3.149 ± 0.075 |

A melt that is still settling, or boiling, shows a drift. These are successive tenths of each measured stretch, as the enthalpy and V.

| Tenth | 1320 K | 1510 K | 1700 K |
| --- | --- | --- | --- |
| 1 | 460.3, 19.58 | 533.1, 19.87 | 589.6, 20.81 |
| 2 | 445.1, 19.73 | 517.5, 20.45 | 582.0, 21.07 |
| 3 | 468.4, 19.48 | 523.7, 21.08 | 568.7, 20.88 |
| 4 | 450.4, 19.12 | 536.0, 20.72 | 582.9, 19.41 |
| 5 | 453.6, 18.53 | 521.4, 20.10 | 575.8, 19.91 |
| 6 | 454.2, 19.38 | 514.2, 20.01 | 592.9, 19.33 |
| 7 | 431.8, 19.31 | 531.7, 19.61 | 583.3, 20.38 |
| 8 | 440.7, 19.05 | 542.3, 19.78 | 578.8, 21.03 |
| 9 | 435.0, 19.12 | 521.6, 20.22 | 618.1, 20.75 |
| 10 | 440.7, 19.13 | 518.7, 20.55 | 631.3, 20.83 |

A straight line's slope is Σ (T − T̄) y / Σ (T − T̄)², with the temperatures found, and its error is from the points' errors or their scatter, whichever is larger. With y = ln V the expansion is 12.00/77651 = 155 ± 68 × 10⁻⁶/K, and with y the enthalpy the heat capacity is 28069/77651 = 0.3615 meV/K per atom, or 4.19 ± 0.58 k.

## Structure

g(r) is the density of one element's atoms at a distance r from another's, over their mean density. It was gathered in steps of 0.05 Å, and is printed in steps of 0.1 Å from the first that isn't empty.

At 1320 K:

| r (Å) | B–B | B–O | B–Cu | B–Rb | O–O | O–Cu | O–Rb | Cu–Cu | Cu–Rb | Rb–Rb |
| --- | --- | --- | --- | --- | --- | --- | --- | --- | --- | --- |
| 1.15 | 0 | 0.14 | 0 | 0 | 0 | 0 | 0 | 0 | 0 | 0 |
| 1.25 | 0 | 6.09 | 0 | 0 | 0 | 0 | 0 | 0 | 0 | 0 |
| 1.35 | 0 | 26.84 | 0 | 0 | 0 | 0 | 0 | 0 | 0 | 0 |
| 1.45 | 0 | 17.71 | 0 | 0 | 0 | 0 | 0 | 0 | 0 | 0 |
| 1.55 | 0 | 3.69 | 0 | 0 | 0 | 0.01 | 0 | 0 | 0 | 0 |
| 1.65 | 0 | 0.39 | 0 | 0 | 0 | 0.63 | 0 | 0 | 0 | 0 |
| 1.75 | 0 | 0.04 | 0 | 0 | 0 | 4.68 | 0 | 0 | 0 | 0 |
| 1.85 | 0 | 0.01 | 0 | 0 | 0 | 7.38 | 0 | 0 | 0 | 0 |
| 1.95 | 0 | 0.01 | 0 | 0 | 0 | 4.71 | 0 | 0 | 0 | 0 |
| 2.05 | 0.02 | 0 | 0.05 | 0 | 0.01 | 1.92 | 0 | 0.01 | 0 | 0 |
| 2.15 | 0.07 | 0 | 0.16 | 0 | 0.23 | 0.78 | 0 | 0.08 | 0 | 0 |
| 2.25 | 0.25 | 0.01 | 0.39 | 0 | 1.58 | 0.40 | 0.03 | 0.40 | 0 | 0 |
| 2.35 | 0.69 | 0.01 | 0.93 | 0 | 4.10 | 0.31 | 0.17 | 0.94 | 0 | 0 |
| 2.45 | 1.21 | 0.02 | 1.71 | 0.01 | 4.10 | 0.32 | 0.55 | 1.49 | 0.01 | 0 |
| 2.55 | 1.47 | 0.03 | 2.54 | 0.02 | 1.70 | 0.35 | 1.12 | 1.81 | 0.03 | 0 |
| 2.65 | 1.03 | 0.08 | 3.30 | 0.13 | 0.37 | 0.47 | 1.60 | 1.87 | 0.08 | 0.01 |
| 2.75 | 0.61 | 0.10 | 3.79 | 0.26 | 0.09 | 0.51 | 2.02 | 1.86 | 0.20 | 0 |
| 2.85 | 0.18 | 0.12 | 3.63 | 0.42 | 0.11 | 0.58 | 2.04 | 1.71 | 0.47 | 0.01 |
| 2.95 | 0.05 | 0.25 | 3.15 | 0.96 | 0.13 | 0.67 | 2.01 | 1.54 | 0.71 | 0.06 |
| 3.05 | 0.02 | 0.25 | 2.17 | 1.42 | 0.20 | 0.73 | 1.78 | 1.42 | 1.04 | 0.06 |
| 3.15 | 0.02 | 0.26 | 1.42 | 1.93 | 0.21 | 0.84 | 1.56 | 1.25 | 1.36 | 0.19 |
| 3.25 | 0.06 | 0.27 | 0.79 | 2.16 | 0.29 | 0.87 | 1.41 | 1.13 | 1.57 | 0.34 |
| 3.35 | 0.05 | 0.30 | 0.52 | 2.27 | 0.42 | 0.87 | 1.29 | 1.03 | 1.65 | 0.45 |
| 3.45 | 0.05 | 0.32 | 0.35 | 2.43 | 0.73 | 0.93 | 1.22 | 0.93 | 1.73 | 0.53 |
| 3.55 | 0.06 | 0.42 | 0.33 | 2.35 | 1.13 | 0.96 | 1.13 | 0.84 | 1.78 | 0.58 |
| 3.65 | 0.06 | 0.47 | 0.34 | 2.31 | 1.34 | 1.04 | 1.09 | 0.80 | 1.75 | 0.81 |
| 3.75 | 0.16 | 0.47 | 0.36 | 2.15 | 1.26 | 1.14 | 1.08 | 0.77 | 1.66 | 0.98 |
| 3.85 | 0.20 | 0.50 | 0.38 | 2.00 | 1.02 | 1.27 | 1.04 | 0.68 | 1.62 | 1.08 |
| 3.95 | 0.19 | 0.56 | 0.43 | 1.82 | 0.82 | 1.40 | 1.05 | 0.67 | 1.55 | 1.03 |
| 4.05 | 0.25 | 0.68 | 0.47 | 1.62 | 0.77 | 1.39 | 1.03 | 0.71 | 1.43 | 1.21 |
| 4.15 | 0.35 | 0.84 | 0.54 | 1.41 | 0.77 | 1.28 | 1.11 | 0.72 | 1.39 | 1.10 |
| 4.25 | 0.36 | 1.05 | 0.57 | 1.21 | 0.80 | 1.11 | 1.11 | 0.74 | 1.28 | 1.14 |
| 4.35 | 0.50 | 1.20 | 0.70 | 1.12 | 0.83 | 0.96 | 1.17 | 0.80 | 1.21 | 1.19 |
| 4.45 | 0.51 | 1.26 | 0.79 | 0.95 | 0.89 | 0.87 | 1.17 | 0.85 | 1.14 | 1.18 |
| 4.55 | 0.69 | 1.35 | 0.84 | 0.90 | 0.94 | 0.82 | 1.16 | 0.83 | 1.00 | 1.20 |
| 4.65 | 0.77 | 1.37 | 0.94 | 0.87 | 0.94 | 0.82 | 1.19 | 0.91 | 0.99 | 1.07 |
| 4.75 | 0.86 | 1.34 | 0.99 | 0.77 | 0.97 | 0.82 | 1.15 | 0.97 | 0.97 | 1.01 |
| 4.85 | 1.21 | 1.22 | 1.05 | 0.81 | 0.98 | 0.82 | 1.15 | 1.01 | 0.92 | 0.95 |
| 4.95 | 1.28 | 1.11 | 1.07 | 0.78 | 1.00 | 0.85 | 1.09 | 1.02 | 0.92 | 1.06 |
| 5.05 | 1.44 | 1.09 | 1.11 | 0.75 | 1.03 | 0.85 | 1.02 | 1.06 | 0.88 | 0.97 |
| 5.15 | 1.62 | 1.01 | 1.11 | 0.77 | 1.06 | 0.86 | 0.97 | 1.06 | 0.90 | 0.89 |
| 5.25 | 1.68 | 1.03 | 1.09 | 0.76 | 1.10 | 0.86 | 0.95 | 1.06 | 0.89 | 0.99 |
| 5.35 | 1.75 | 1.01 | 1.08 | 0.81 | 1.12 | 0.91 | 0.93 | 1.09 | 0.94 | 0.89 |
| 5.45 | 1.74 | 1.04 | 1.05 | 0.79 | 1.16 | 0.91 | 0.88 | 1.02 | 0.93 | 0.92 |
| 5.55 | 1.66 | 1.07 | 1.04 | 0.81 | 1.18 | 0.93 | 0.84 | 1.03 | 0.98 | 0.97 |
| 5.65 | 1.63 | 1.07 | 1.03 | 0.81 | 1.22 | 0.98 | 0.84 | 1.02 | 0.99 | 0.89 |
| 5.75 | 1.49 | 1.11 | 0.99 | 0.87 | 1.23 | 1.01 | 0.86 | 0.96 | 1.03 | 1.02 |
| 5.85 | 1.45 | 1.17 | 0.98 | 0.82 | 1.18 | 1.01 | 0.86 | 0.97 | 1.03 | 0.90 |
| 5.95 | 1.31 | 1.12 | 0.99 | 0.83 | 1.17 | 1.05 | 0.86 | 0.92 | 1.02 | 1.02 |

At 1510 K:

| r (Å) | B–B | B–O | B–Cu | B–Rb | O–O | O–Cu | O–Rb | Cu–Cu | Cu–Rb | Rb–Rb |
| --- | --- | --- | --- | --- | --- | --- | --- | --- | --- | --- |
| 1.15 | 0 | 0.50 | 0 | 0 | 0 | 0 | 0 | 0 | 0 | 0 |
| 1.25 | 0 | 9.05 | 0 | 0 | 0 | 0 | 0 | 0 | 0 | 0 |
| 1.35 | 0 | 25.50 | 0 | 0 | 0 | 0 | 0 | 0 | 0 | 0 |
| 1.45 | 0 | 17.14 | 0 | 0 | 0 | 0 | 0 | 0 | 0 | 0 |
| 1.55 | 0 | 3.84 | 0 | 0 | 0 | 0.01 | 0 | 0 | 0 | 0 |
| 1.65 | 0 | 0.56 | 0 | 0 | 0 | 0.77 | 0 | 0 | 0 | 0 |
| 1.75 | 0 | 0.10 | 0 | 0 | 0 | 4.64 | 0 | 0 | 0 | 0 |
| 1.85 | 0.02 | 0.04 | 0 | 0 | 0 | 6.97 | 0 | 0 | 0 | 0 |
| 1.95 | 0 | 0.01 | 0.01 | 0 | 0 | 4.91 | 0 | 0 | 0 | 0 |
| 2.05 | 0.05 | 0.01 | 0.06 | 0 | 0.02 | 2.24 | 0 | 0.03 | 0 | 0 |
| 2.15 | 0.12 | 0.01 | 0.16 | 0 | 0.27 | 1.01 | 0 | 0.17 | 0 | 0 |
| 2.25 | 0.50 | 0.01 | 0.48 | 0 | 1.67 | 0.59 | 0.06 | 0.64 | 0 | 0 |
| 2.35 | 1.02 | 0.03 | 0.99 | 0 | 3.69 | 0.39 | 0.26 | 1.32 | 0 | 0 |
| 2.45 | 1.76 | 0.02 | 1.54 | 0.02 | 3.92 | 0.40 | 0.67 | 1.96 | 0 | 0 |
| 2.55 | 2.37 | 0.05 | 2.17 | 0.02 | 1.90 | 0.40 | 1.23 | 2.38 | 0.04 | 0 |
| 2.65 | 1.77 | 0.11 | 2.85 | 0.12 | 0.50 | 0.45 | 1.71 | 2.30 | 0.11 | 0 |
| 2.75 | 1.12 | 0.14 | 3.15 | 0.39 | 0.15 | 0.49 | 1.92 | 2.28 | 0.21 | 0 |
| 2.85 | 0.51 | 0.25 | 2.96 | 0.66 | 0.13 | 0.52 | 2.00 | 2.08 | 0.35 | 0.02 |
| 2.95 | 0.15 | 0.30 | 2.56 | 0.98 | 0.19 | 0.62 | 1.85 | 1.77 | 0.63 | 0.05 |
| 3.05 | 0.05 | 0.37 | 2.10 | 1.35 | 0.22 | 0.69 | 1.78 | 1.76 | 0.91 | 0.14 |
| 3.15 | 0.10 | 0.40 | 1.33 | 1.83 | 0.30 | 0.75 | 1.55 | 1.49 | 1.14 | 0.23 |
| 3.25 | 0.05 | 0.46 | 0.76 | 2.33 | 0.35 | 0.80 | 1.44 | 1.33 | 1.34 | 0.33 |
| 3.35 | 0.08 | 0.44 | 0.53 | 2.41 | 0.48 | 0.82 | 1.28 | 1.24 | 1.45 | 0.41 |
| 3.45 | 0.08 | 0.49 | 0.43 | 2.59 | 0.77 | 0.87 | 1.21 | 1.17 | 1.51 | 0.59 |
| 3.55 | 0.10 | 0.63 | 0.37 | 2.42 | 1.16 | 0.93 | 1.15 | 1.04 | 1.54 | 0.69 |
| 3.65 | 0.18 | 0.62 | 0.38 | 2.37 | 1.37 | 1.03 | 1.09 | 0.90 | 1.52 | 0.80 |
| 3.75 | 0.18 | 0.64 | 0.43 | 2.16 | 1.26 | 1.14 | 1.05 | 0.89 | 1.51 | 0.95 |
| 3.85 | 0.18 | 0.60 | 0.46 | 1.99 | 1.03 | 1.24 | 1.02 | 0.82 | 1.39 | 0.96 |
| 3.95 | 0.21 | 0.61 | 0.48 | 1.71 | 0.88 | 1.37 | 1.01 | 0.78 | 1.40 | 1.01 |
| 4.05 | 0.28 | 0.74 | 0.56 | 1.46 | 0.81 | 1.35 | 1.05 | 0.75 | 1.28 | 1.10 |
| 4.15 | 0.38 | 0.81 | 0.61 | 1.50 | 0.79 | 1.26 | 1.06 | 0.78 | 1.29 | 1.26 |
| 4.25 | 0.46 | 0.95 | 0.64 | 1.25 | 0.83 | 1.11 | 1.08 | 0.81 | 1.17 | 1.21 |
| 4.35 | 0.50 | 1.08 | 0.73 | 1.10 | 0.85 | 1.05 | 1.08 | 0.86 | 1.13 | 1.21 |
| 4.45 | 0.63 | 1.15 | 0.81 | 1.00 | 0.93 | 0.96 | 1.16 | 0.90 | 1.09 | 1.24 |
| 4.55 | 0.67 | 1.17 | 0.89 | 0.90 | 0.98 | 0.91 | 1.15 | 0.91 | 1.06 | 1.12 |
| 4.65 | 0.71 | 1.23 | 0.95 | 0.89 | 0.95 | 0.89 | 1.14 | 0.93 | 1.01 | 1.03 |
| 4.75 | 0.95 | 1.16 | 1.01 | 0.80 | 0.94 | 0.90 | 1.11 | 1.02 | 0.97 | 1.14 |
| 4.85 | 1.01 | 1.10 | 1.08 | 0.80 | 0.98 | 0.88 | 1.11 | 1.04 | 0.95 | 1.14 |
| 4.95 | 1.09 | 1.06 | 1.13 | 0.79 | 0.95 | 0.88 | 1.05 | 1.06 | 0.93 | 1.08 |
| 5.05 | 1.30 | 1.04 | 1.08 | 0.75 | 0.98 | 0.89 | 1.03 | 1.08 | 0.89 | 1.11 |
| 5.15 | 1.33 | 0.97 | 1.11 | 0.72 | 1.03 | 0.91 | 1.00 | 1.07 | 0.93 | 0.99 |
| 5.25 | 1.36 | 0.96 | 1.14 | 0.72 | 1.06 | 0.92 | 0.98 | 1.08 | 0.94 | 0.99 |
| 5.35 | 1.34 | 0.97 | 1.08 | 0.80 | 1.08 | 0.94 | 0.92 | 1.08 | 0.90 | 0.84 |
| 5.45 | 1.41 | 1.01 | 1.08 | 0.79 | 1.09 | 0.94 | 0.90 | 1.05 | 0.94 | 1.10 |
| 5.55 | 1.41 | 1.01 | 1.05 | 0.87 | 1.12 | 0.96 | 0.89 | 1.06 | 0.91 | 0.98 |
| 5.65 | 1.40 | 1.04 | 1.04 | 0.84 | 1.14 | 0.98 | 0.88 | 0.99 | 1.00 | 0.93 |
| 5.75 | 1.21 | 1.07 | 1.00 | 0.86 | 1.18 | 0.97 | 0.85 | 0.98 | 1.01 | 0.99 |
| 5.85 | 1.29 | 1.10 | 1.02 | 0.83 | 1.13 | 1.00 | 0.85 | 0.97 | 1.01 | 1.07 |
| 5.95 | 1.22 | 1.08 | 0.98 | 0.88 | 1.12 | 1.03 | 0.88 | 0.97 | 1.03 | 0.99 |

At 1700 K:

| r (Å) | B–B | B–O | B–Cu | B–Rb | O–O | O–Cu | O–Rb | Cu–Cu | Cu–Rb | Rb–Rb |
| --- | --- | --- | --- | --- | --- | --- | --- | --- | --- | --- |
| 1.15 | 0 | 1.22 | 0 | 0 | 0 | 0 | 0 | 0 | 0 | 0 |
| 1.25 | 0 | 12.02 | 0 | 0 | 0 | 0 | 0 | 0 | 0 | 0 |
| 1.35 | 0 | 23.38 | 0 | 0 | 0 | 0 | 0 | 0 | 0 | 0 |
| 1.45 | 0 | 14.52 | 0 | 0 | 0 | 0 | 0 | 0 | 0 | 0 |
| 1.55 | 0 | 3.80 | 0 | 0 | 0 | 0.02 | 0 | 0 | 0 | 0 |
| 1.65 | 0 | 0.65 | 0 | 0 | 0 | 0.82 | 0 | 0 | 0 | 0 |
| 1.75 | 0.04 | 0.14 | 0 | 0 | 0 | 4.47 | 0 | 0 | 0 | 0 |
| 1.85 | 0.05 | 0.03 | 0 | 0 | 0 | 6.70 | 0 | 0 | 0 | 0 |
| 1.95 | 0.07 | 0.02 | 0.01 | 0 | 0 | 4.71 | 0 | 0.01 | 0 | 0 |
| 2.05 | 0.03 | 0.01 | 0.09 | 0 | 0.02 | 2.47 | 0 | 0.04 | 0 | 0 |
| 2.15 | 0.17 | 0.01 | 0.24 | 0 | 0.28 | 1.17 | 0.01 | 0.29 | 0 | 0 |
| 2.25 | 0.36 | 0.02 | 0.49 | 0 | 1.40 | 0.65 | 0.07 | 0.74 | 0 | 0 |
| 2.35 | 0.78 | 0.04 | 0.98 | 0 | 3.09 | 0.50 | 0.28 | 1.43 | 0 | 0 |
| 2.45 | 1.36 | 0.06 | 1.47 | 0.01 | 3.56 | 0.42 | 0.76 | 2.08 | 0.03 | 0 |
| 2.55 | 1.77 | 0.06 | 1.93 | 0.04 | 2.06 | 0.42 | 1.31 | 2.48 | 0.03 | 0 |
| 2.65 | 1.28 | 0.11 | 2.61 | 0.14 | 0.57 | 0.43 | 1.70 | 2.43 | 0.13 | 0.01 |
| 2.75 | 0.87 | 0.16 | 2.68 | 0.39 | 0.19 | 0.47 | 1.97 | 2.23 | 0.25 | 0.01 |
| 2.85 | 0.43 | 0.20 | 2.70 | 0.71 | 0.20 | 0.54 | 1.98 | 2.08 | 0.41 | 0.03 |
| 2.95 | 0.13 | 0.30 | 2.59 | 1.10 | 0.23 | 0.59 | 1.83 | 1.83 | 0.63 | 0.03 |
| 3.05 | 0.16 | 0.35 | 1.99 | 1.65 | 0.28 | 0.67 | 1.63 | 1.69 | 0.89 | 0.12 |
| 3.15 | 0.13 | 0.37 | 1.31 | 1.93 | 0.34 | 0.72 | 1.55 | 1.53 | 1.06 | 0.18 |
| 3.25 | 0.18 | 0.45 | 0.95 | 2.18 | 0.42 | 0.77 | 1.40 | 1.35 | 1.37 | 0.31 |
| 3.35 | 0.14 | 0.43 | 0.64 | 2.22 | 0.57 | 0.82 | 1.26 | 1.24 | 1.41 | 0.43 |
| 3.45 | 0.20 | 0.52 | 0.52 | 2.32 | 0.82 | 0.87 | 1.25 | 1.17 | 1.50 | 0.54 |
| 3.55 | 0.27 | 0.58 | 0.44 | 2.41 | 1.18 | 0.91 | 1.15 | 1.05 | 1.58 | 0.68 |
| 3.65 | 0.25 | 0.66 | 0.42 | 2.16 | 1.36 | 1.01 | 1.10 | 0.93 | 1.50 | 0.89 |
| 3.75 | 0.28 | 0.63 | 0.43 | 2.14 | 1.24 | 1.12 | 1.09 | 0.93 | 1.45 | 0.79 |
| 3.85 | 0.33 | 0.64 | 0.49 | 2.04 | 1.08 | 1.19 | 1.06 | 0.80 | 1.46 | 1.02 |
| 3.95 | 0.35 | 0.68 | 0.51 | 1.77 | 0.91 | 1.28 | 1.04 | 0.82 | 1.33 | 1.01 |
| 4.05 | 0.37 | 0.79 | 0.53 | 1.62 | 0.87 | 1.32 | 1.04 | 0.80 | 1.30 | 1.02 |
| 4.15 | 0.50 | 0.91 | 0.61 | 1.51 | 0.84 | 1.25 | 1.06 | 0.82 | 1.25 | 1.07 |
| 4.25 | 0.59 | 1.00 | 0.65 | 1.25 | 0.84 | 1.18 | 1.11 | 0.85 | 1.16 | 1.23 |
| 4.35 | 0.63 | 1.14 | 0.67 | 1.19 | 0.84 | 1.04 | 1.09 | 0.83 | 1.12 | 1.25 |
| 4.45 | 0.70 | 1.18 | 0.74 | 1.04 | 0.91 | 0.95 | 1.10 | 0.91 | 1.11 | 1.15 |
| 4.55 | 0.72 | 1.25 | 0.83 | 0.96 | 0.95 | 0.93 | 1.09 | 0.89 | 1.06 | 1.22 |
| 4.65 | 0.92 | 1.23 | 0.85 | 0.86 | 0.97 | 0.90 | 1.13 | 0.94 | 1.03 | 1.23 |
| 4.75 | 1.02 | 1.22 | 0.94 | 0.85 | 0.93 | 0.90 | 1.13 | 0.99 | 0.97 | 1.15 |
| 4.85 | 1.12 | 1.18 | 0.99 | 0.77 | 0.98 | 0.88 | 1.12 | 1.05 | 0.93 | 1.18 |
| 4.95 | 1.25 | 1.09 | 0.99 | 0.82 | 1.00 | 0.88 | 1.09 | 1.08 | 0.93 | 1.08 |
| 5.05 | 1.34 | 1.01 | 1.04 | 0.74 | 1.03 | 0.91 | 1.02 | 1.11 | 0.89 | 1.06 |
| 5.15 | 1.34 | 1.01 | 1.06 | 0.81 | 1.01 | 0.90 | 0.98 | 1.11 | 0.89 | 1.08 |
| 5.25 | 1.44 | 1.02 | 1.14 | 0.77 | 1.05 | 0.91 | 0.97 | 1.06 | 0.89 | 1.00 |
| 5.35 | 1.39 | 0.99 | 1.08 | 0.78 | 1.08 | 0.93 | 0.91 | 1.10 | 0.95 | 1.07 |
| 5.45 | 1.49 | 1.00 | 1.05 | 0.79 | 1.09 | 0.93 | 0.88 | 1.10 | 0.96 | 1.03 |
| 5.55 | 1.46 | 1.02 | 1.07 | 0.80 | 1.13 | 0.96 | 0.89 | 1.03 | 1.00 | 0.99 |
| 5.65 | 1.38 | 1.06 | 1.02 | 0.79 | 1.16 | 0.97 | 0.88 | 1.03 | 0.99 | 0.95 |
| 5.75 | 1.32 | 1.07 | 1.06 | 0.82 | 1.17 | 0.96 | 0.88 | 0.99 | 0.98 | 0.99 |
| 5.85 | 1.26 | 1.09 | 1.01 | 0.87 | 1.13 | 0.98 | 0.86 | 0.99 | 1.03 | 1.02 |
| 5.95 | 1.21 | 1.09 | 1.05 | 0.83 | 1.11 | 1.01 | 0.89 | 0.93 | 1.02 | 0.99 |

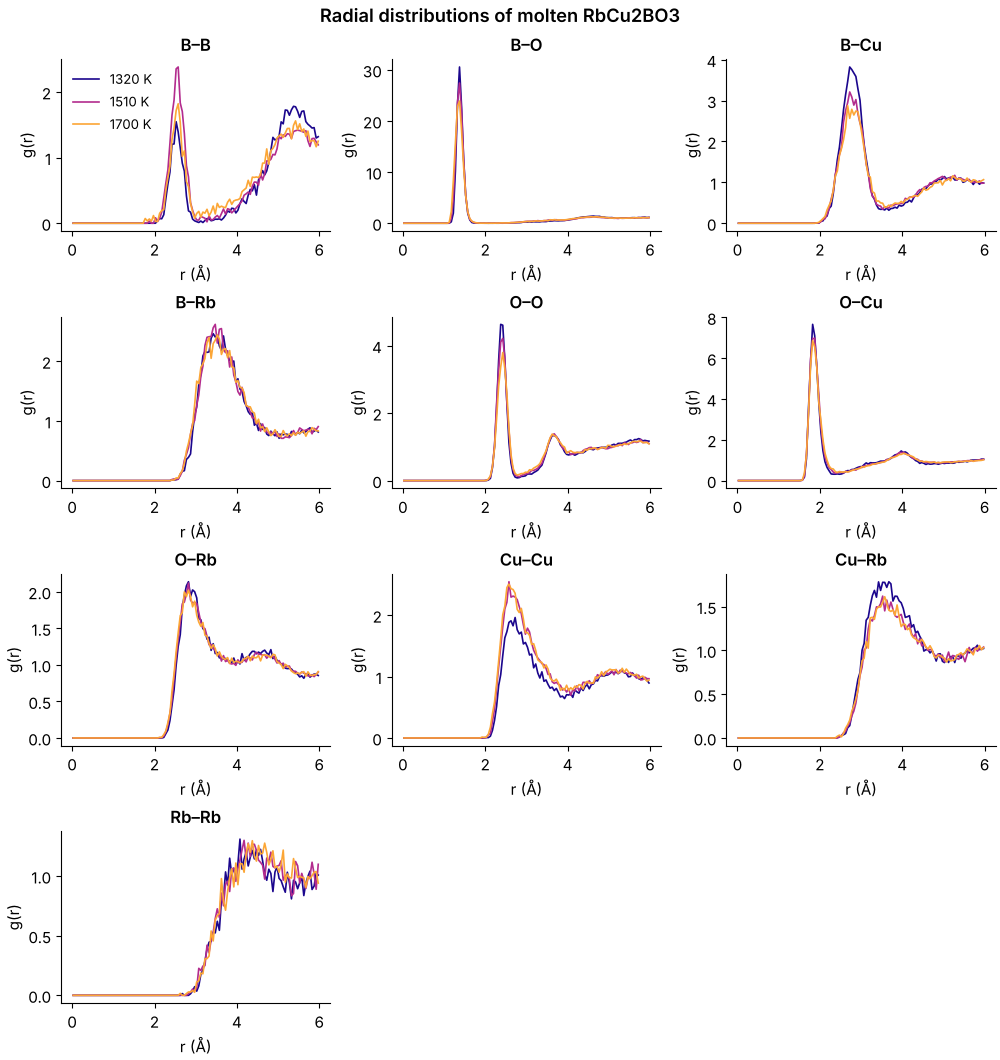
The radial distribution of each pair of elements in molten RbCu2BO3, at 1320, 1510 and 1700 K.

The number of neighbours is the integral of 4πr²ρ g(r) out to the minimum after the first peak, on the finer steps. A peak under 0.8 doesn't count, and a pair is left out unless g(r), smoothed, then falls to under 1 and under 0.6 of the peak within the range gathered.

| T (K) | Pair | Peak (Å) | Height | Minimum (Å) | Of the second round the first | Of the first round the second |
| --- | --- | --- | --- | --- | --- | --- |
| 1320 | B–B | 2.53 | 1.5 | 3.10 | 0.34 | 0.34 |
| 1510 | B–B | 2.58 | 2.4 | 3.30 | 0.56 | 0.56 |
| 1700 | B–B | 2.58 | 1.8 | 3.05 | 0.42 | 0.42 |
| 1320 | B–O | 1.38 | 30.6 | 2.10 | 2.97 | 0.99 |
| 1510 | B–O | 1.38 | 27.4 | 2.05 | 2.89 | 0.96 |
| 1700 | B–O | 1.38 | 23.9 | 2.15 | 2.77 | 0.92 |
| 1320 | B–Cu | 2.73 | 3.8 | 3.60 | 3.74 | 1.87 |
| 1510 | B–Cu | 2.73 | 3.2 | 3.60 | 3.17 | 1.59 |
| 1700 | B–Cu | 2.68 | 2.9 | 3.65 | 3.11 | 1.55 |
| 1320 | B–Rb | 3.43 | 2.5 | 5.05 | 4.55 | 4.55 |
| 1510 | B–Rb | 3.48 | 2.6 | 5.20 | 4.66 | 4.66 |
| 1700 | B–Rb | 3.53 | 2.4 | 5.30 | 4.85 | 4.85 |
| 1320 | O–O | 2.38 | 4.6 | 2.85 | 1.99 | 1.99 |
| 1510 | O–O | 2.43 | 4.2 | 2.85 | 1.90 | 1.90 |
| 1700 | O–O | 2.43 | 3.8 | 2.85 | 1.75 | 1.75 |
| 1320 | O–Cu | 1.83 | 7.7 | 2.40 | 1.39 | 2.09 |
| 1510 | O–Cu | 1.88 | 7.0 | 2.45 | 1.41 | 2.11 |
| 1700 | O–Cu | 1.83 | 6.9 | 2.55 | 1.45 | 2.17 |
| 1320 | Cu–Cu | 2.73 | 2.0 | 3.95 | 3.55 | 3.55 |
| 1510 | Cu–Cu | 2.58 | 2.5 | 4.10 | 4.46 | 4.46 |
| 1700 | Cu–Cu | 2.58 | 2.5 | 3.95 | 4.18 | 4.18 |
| 1320 | Cu–Rb | 3.68 | 1.8 | 5.10 | 4.24 | 8.49 |
| 1510 | Cu–Rb | 3.53 | 1.6 | 5.05 | 3.65 | 7.30 |
| 1700 | Cu–Rb | 3.58 | 1.6 | 5.20 | 3.92 | 7.83 |

## Diffusion

The mean squared displacement of B, in Å²:

| Time (ps) | 1320 K | 1510 K | 1700 K |
| --- | --- | --- | --- |
| 0.1 | 0.23 | 0.31 | 0.39 |
| 0.2 | 0.47 | 0.64 | 0.84 |
| 0.3 | 0.69 | 0.95 | 1.25 |
| 0.4 | 0.87 | 1.22 | 1.61 |
| 0.7 | 1.23 | 1.84 | 2.48 |
| 1.2 | 1.55 | 2.55 | 3.55 |
| 1.9 | 1.92 | 3.32 | 4.72 |
| 3.1 | 2.57 | 4.49 | 6.44 |
| 5.0 | 3.48 | 6.32 | 9.32 |
| 7.5 | 4.45 | 8.48 | 12.91 |
| 10.0 | 5.45 | 10.50 | 16.21 |
| 12.5 | 6.51 | 12.79 | 19.48 |
| 15.0 | 7.13 | 15.10 | 23.19 |
| 17.5 | 8.02 | 17.21 | 26.34 |
| 20.0 | 9.19 | 20.13 | 29.39 |

The mean squared displacement of O, in Å²:

| Time (ps) | 1320 K | 1510 K | 1700 K |
| --- | --- | --- | --- |
| 0.1 | 0.46 | 0.56 | 0.67 |
| 0.2 | 0.86 | 1.09 | 1.33 |
| 0.3 | 1.23 | 1.55 | 1.91 |
| 0.4 | 1.50 | 1.91 | 2.37 |
| 0.7 | 2.03 | 2.72 | 3.45 |
| 1.2 | 2.55 | 3.66 | 4.73 |
| 1.9 | 3.14 | 4.67 | 6.07 |
| 3.1 | 4.09 | 6.12 | 7.95 |
| 5.0 | 5.38 | 8.24 | 10.83 |
| 7.5 | 6.76 | 10.59 | 14.31 |
| 10.0 | 8.10 | 12.63 | 17.44 |
| 12.5 | 9.36 | 14.97 | 20.47 |
| 15.0 | 10.17 | 17.09 | 23.74 |
| 17.5 | 11.27 | 19.17 | 26.65 |
| 20.0 | 12.64 | 22.09 | 29.53 |

The mean squared displacement of Cu, in Å²:

| Time (ps) | 1320 K | 1510 K | 1700 K |
| --- | --- | --- | --- |
| 0.1 | 0.32 | 0.37 | 0.41 |
| 0.2 | 0.68 | 0.81 | 0.92 |
| 0.3 | 0.93 | 1.12 | 1.29 |
| 0.4 | 1.15 | 1.41 | 1.64 |
| 0.7 | 1.61 | 2.09 | 2.48 |
| 1.2 | 2.09 | 2.91 | 3.55 |
| 1.9 | 2.71 | 3.86 | 4.81 |
| 3.1 | 3.82 | 5.31 | 6.75 |
| 5.0 | 5.46 | 7.52 | 9.66 |
| 7.5 | 7.39 | 10.18 | 13.57 |
| 10.0 | 9.31 | 12.62 | 17.23 |
| 12.5 | 11.23 | 15.48 | 21.26 |
| 15.0 | 12.74 | 18.02 | 25.46 |
| 17.5 | 14.45 | 20.80 | 29.32 |
| 20.0 | 16.46 | 23.52 | 33.51 |

The mean squared displacement of Rb, in Å²:

| Time (ps) | 1320 K | 1510 K | 1700 K |
| --- | --- | --- | --- |
| 0.1 | 0.32 | 0.37 | 0.40 |
| 0.2 | 0.91 | 1.09 | 1.17 |
| 0.3 | 1.41 | 1.76 | 1.91 |
| 0.4 | 1.81 | 2.32 | 2.53 |
| 0.7 | 2.66 | 3.65 | 4.00 |
| 1.2 | 3.68 | 5.44 | 5.93 |
| 1.9 | 4.94 | 7.69 | 8.38 |
| 3.1 | 7.10 | 11.44 | 12.36 |
| 5.0 | 10.55 | 17.22 | 18.33 |
| 7.5 | 14.97 | 23.97 | 25.73 |
| 10.0 | 18.79 | 31.50 | 32.70 |
| 12.5 | 22.49 | 39.43 | 40.10 |
| 15.0 | 25.63 | 47.67 | 47.17 |
| 17.5 | 29.39 | 54.44 | 52.55 |
| 20.0 | 31.81 | 62.52 | 57.66 |

D is a sixth of the slope between a tenth and four tenths of the run, with an error from resampling the atoms. The table has it in 10⁻⁵ cm²/s, which is a tenth of an Å²/ps.

| Element | 1320 K | 1510 K | 1700 K |
| --- | --- | --- | --- |
| B | 0.62 ± 0.07 | 1.51 ± 0.25 | 2.24 ± 0.38 |
| O | 0.78 ± 0.06 | 1.50 ± 0.13 | 2.07 ± 0.20 |
| Cu | 1.20 ± 0.14 | 1.78 ± 0.12 | 2.65 ± 0.27 |
| Rb | 2.37 ± 0.27 | 5.07 ± 0.69 | 4.43 ± 0.47 |

## Ionic conductivity

If the ions moved independently with their nominal charges, σ would be Σ N q² D / (V kT), which is 16.02 S/cm when q is in e, D in Å²/ps, V in Å³ and kT in eV. At 1320 K that is 16.02 × (32 × 3² × 0.0618 + 96 × 2² × 0.0782 + 64 × 1² × 0.1204 + 32 × 1² × 0.2368)/(4310 × 0.1137) = 2.06 S/cm. Ions that are bound in a complex move together and carry less. So the second value uses the growth of the squared total dipole, Σ q r, between 1 and 3 ps, in the place of 6 t Σ N q² D. Its error is from five blocks.

| T (K) | Independent (S/cm) | Dipole's growth over 6 t V (e²/Å ps) | Together (S/cm) |
| --- | --- | --- | --- |
| 1320 | 2.06 ± 0.11 | 5.66e-3 ± 1.31e-3 | 0.80 ± 0.18 |
| 1510 | 3.50 ± 0.24 | 5.71e-3 ± 7.29e-4 | 0.70 ± 0.09 |
| 1700 | 4.19 ± 0.32 | 9.71e-3 ± 1.63e-3 | 1.06 ± 0.18 |

## Viscosity

The viscosity is V/kT times the integral of a shear stress's correlation with itself. Five independent shear stresses were followed, each in two halves of the run, and the error is the standard error of those ten. The table has the integral in mPa s against its upper limit.

| Limit (ps) | 1320 K | 1510 K | 1700 K |
| --- | --- | --- | --- |
| 0.2 | 1.05 ± 0.09 | 1.22 ± 0.09 | 0.82 ± 0.04 |
| 0.4 | 1.43 ± 0.18 | 1.70 ± 0.16 | 1.06 ± 0.08 |
| 0.6 | 1.82 ± 0.29 | 2.04 ± 0.25 | 1.25 ± 0.13 |
| 0.8 | 2.14 ± 0.39 | 2.33 ± 0.30 | 1.41 ± 0.19 |
| 1.0 | 2.34 ± 0.50 | 2.66 ± 0.34 | 1.52 ± 0.24 |
| 1.2 | 2.53 ± 0.60 | 2.93 ± 0.40 | 1.63 ± 0.28 |
| 1.4 | 2.71 ± 0.69 | 3.16 ± 0.45 | 1.76 ± 0.32 |
| 1.6 | 2.85 ± 0.80 | 3.43 ± 0.50 | 1.87 ± 0.36 |
| 1.8 | 3.02 ± 0.89 | 3.75 ± 0.52 | 2.00 ± 0.39 |
| 2.0 | 3.17 ± 0.99 | 3.97 ± 0.56 | 2.07 ± 0.41 |
| 2.2 | 3.34 ± 1.09 | 4.19 ± 0.60 | 2.12 ± 0.42 |
| 2.4 | 3.51 ± 1.17 | 4.40 ± 0.64 | 2.16 ± 0.46 |
| 2.6 | 3.64 ± 1.26 | 4.65 ± 0.68 | 2.19 ± 0.47 |
| 2.8 | 3.78 ± 1.34 | 4.89 ± 0.72 | 2.23 ± 0.51 |
| 3.0 | 3.96 ± 1.43 | 5.05 ± 0.77 | 2.30 ± 0.54 |
| 3.2 | 4.14 ± 1.50 | 5.15 ± 0.83 | 2.28 ± 0.57 |
| 3.4 | 4.34 ± 1.59 | 5.33 ± 0.90 | 2.32 ± 0.60 |
| 3.6 | 4.46 ± 1.69 | 5.53 ± 0.96 | 2.38 ± 0.63 |
| 3.8 | 4.59 ± 1.76 | 5.62 ± 1.02 | 2.43 ± 0.67 |
| 4.0 | 4.70 ± 1.83 | 5.69 ± 1.09 | 2.49 ± 0.70 |

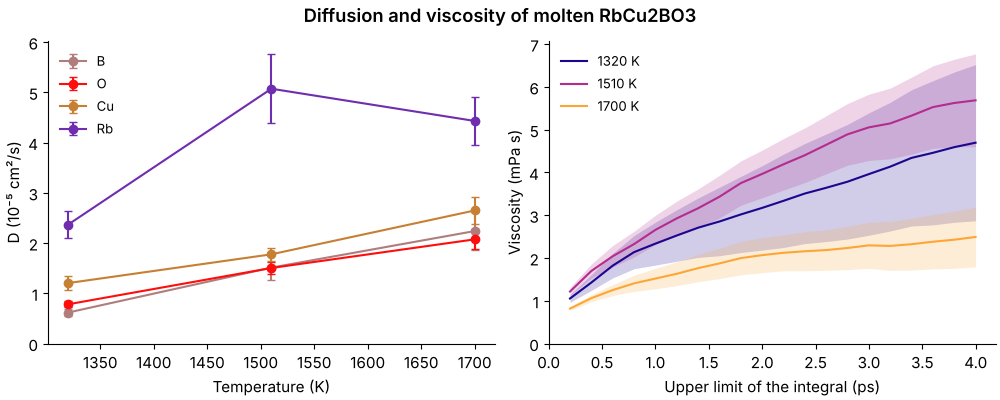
Each element's diffusion coefficient in molten RbCu2BO3 against temperature (left), and the Green–Kubo integral of its shear stress with its standard error (right). Its noise grows with the limit, so a viscosity is read from the first stretch that rises by under 15%, if there is one, and leaves out any later drift.

Noise grows with the limit, so the value taken is the mean over the first stretch, from 0.6, 1, 1.4 or 2 ps to twice that, in which the integral rises by under 15%. Half that stretch's change is added to its error in quadrature. Failing such a stretch the last is used, and gives only a lower limit if the rise is larger than the error. At 1320 K it is 3.97 ± 1.61 mPa s, from 2 to 4 ps. At 1510 K it is over 4.95 ± 1.17 mPa s, from 2 to 4 ps. At 1700 K it is 2.27 ± 0.58 mPa s, from 2 to 4 ps.
